# Infrared spectrum and reflectivity: LiPa2Cr6CuO24, polymorph S134

The nominal charges in LiPa2Cr6CuO24 are Li +1, Pa +5, Cr +6, Cu +1 and O -2.

## The lines

A vibration absorbs infrared light if it moves charge. Its dipole p is the sum over the atoms of the Born charge times the mass-weighted eigenvector over the root of the mass. The modes are from r²SCAN+rVV10 and the Born charges from r²SCAN, both in our DFT code. A line's strength, averaged over directions, is 974.88 |p|² in km/mol of cells, with p in e/√amu. For the strongest, at 815 cm⁻¹ (A), that is 974.88 × 5.59779 = 5457.2 km/mol, and the cell holds one formula unit.

| cm⁻¹ | µm | Symmetry | Strength (km/mol per formula unit) | Share of all (%) | Share along x, y, z (%) | Kinetic energy and motion |
| --- | --- | --- | --- | --- | --- | --- |
| 50.2 | 199.1 | A | 22.7 | 0.0 | 91 0 9 | O 81%, Cr 17%; turns CrO₄ groups |
| 57.3 | 174.5 | A | 0.314 | 0.0 | 40 8 52 | O 52%, Pa 30%, Cr 17% |
| 67.0 | 149.3 | A | 10.4 | 0.0 | 51 40 8 | O 51%, Cr 16%, Pa 16% |
| 70.0 | 142.8 | A | 15.6 | 0.0 | 54 43 4 | O 40%, Cu 23%, Cr 19% |
| 74.2 | 134.8 | A | 6.93 | 0.0 | 28 19 54 | Pa 48%, O 36% |
| 76.7 | 130.4 | A | 9.51 | 0.0 | 98 2 0 | O 75%; turns CrO₄ groups |
| 90.6 | 110.3 | A | 60.9 | 0.1 | 79 0 21 | O 47%, Pa 27%, Cr 16% |
| 91.8 | 109.0 | A | 10.3 | 0.0 | 0 3 97 | Pa 40%, O 38% |
| 97.2 | 102.9 | A | 5.00 | 0.0 | 40 3 58 | O 63%, Cr 22% |
| 103.5 | 96.7 | A | 150 | 0.3 | 91 0 9 | O 56%, Cu 21% |
| 105.6 | 94.7 | A | 191 | 0.4 | 39 17 43 | O 69%, Cr 15% |
| 109.5 | 91.4 | A | 844 | 1.8 | 7 10 83 | O 40%, Pa 34%, Cr 15% |
| 115.5 | 86.6 | A | 86.4 | 0.2 | 91 8 1 | O 61%, Cr 26% |
| 118.7 | 84.3 | A | 45.2 | 0.1 | 52 41 6 | O 44%, Cu 29%, Cr 23% |
| 124.1 | 80.6 | A | 204 | 0.4 | 19 53 28 | O 63%, Cr 15% |
| 125.3 | 79.8 | A | 419 | 0.9 | 2 84 15 | O 49%, Pa 28% |
| 128.0 | 78.1 | A | 488 | 1.0 | 87 2 11 | O 56%, Cr 20%, Pa 20% |
| 130.8 | 76.4 | A | 50.4 | 0.1 | 87 8 5 | O 53%, Cr 26%; shifts CrO₄ groups |
| 143.2 | 69.8 | A | 205 | 0.4 | 54 45 0 | O 67%, Cr 23% |
| 146.2 | 68.4 | A | 32.6 | 0.1 | 46 48 6 | O 71%, Cr 17% |
| 149.0 | 67.1 | A | 96.2 | 0.2 | 32 14 54 | O 67%, Cr 19% |
| 156.8 | 63.8 | A | 390 | 0.8 | 39 47 14 | O 63%, Cr 23% |
| 162.7 | 61.5 | A | 325 | 0.7 | 3 19 78 | O 60%, Cr 28% |
| 167.4 | 59.7 | A | 308 | 0.7 | 99 0 1 | O 73%, Cr 18% |
| 172.1 | 58.1 | A | 421 | 0.9 | 2 2 95 | O 68% |
| 177.8 | 56.2 | A | 343 | 0.7 | 20 0 80 | O 72%, Cr 21% |
| 182.5 | 54.8 | A | 132 | 0.3 | 68 12 20 | O 74% |
| 185.8 | 53.8 | A | 193 | 0.4 | 8 47 45 | O 70%, Cr 22% |
| 192.6 | 51.9 | A | 14.6 | 0.0 | 79 3 18 | O 65%, Cr 27% |
| 195.9 | 51.0 | A | 27.3 | 0.1 | 1 75 24 | O 67%, Cr 24% |
| 202.6 | 49.4 | A | 136 | 0.3 | 9 48 43 | O 70%, Cr 19% |
| 211.5 | 47.3 | A | 39.5 | 0.1 | 33 67 0 | O 57%, Cr 36%; shifts CrO₄ groups |
| 212.7 | 47.0 | A | 259 | 0.6 | 15 55 31 | O 71%, Cr 21% |
| 215.7 | 46.4 | A | 78.4 | 0.2 | 11 82 7 | O 68%, Cr 18% |
| 228.1 | 43.8 | A | 262 | 0.6 | 11 66 22 | O 74%, Cr 17% |
| 233.9 | 42.8 | A | 91.1 | 0.2 | 42 41 17 | O 79%; turns CrO₄ groups |
| 235.0 | 42.5 | A | 56.9 | 0.1 | 23 15 62 | O 63%, Cr 16% |
| 242.8 | 41.2 | A | 119 | 0.3 | 30 70 0 | O 72%, Cr 15% |
| 251.6 | 39.7 | A | 200 | 0.4 | 15 84 1 | O 85%; turns CrO₄ groups |
| 258.6 | 38.7 | A | 35.7 | 0.1 | 61 38 1 | O 80%; turns CrO₄ groups |
| 263.6 | 37.9 | A | 326 | 0.7 | 68 26 6 | O 83%; turns CrO₄ groups |
| 277.3 | 36.1 | A | 216 | 0.5 | 4 66 31 | O 61% |
| 281.8 | 35.5 | A | 341 | 0.7 | 53 46 0 | Li 65%, O 30% |
| 314.1 | 31.8 | A | 195 | 0.4 | 23 15 62 | O 79%; bends CrO₄ groups |
| 315.4 | 31.7 | A | 95.9 | 0.2 | 0 3 97 | O 70%, Li 21%; bends CrO₄ groups |
| 322.1 | 31.0 | A | 91.6 | 0.2 | 8 3 89 | O 79%; bends CrO₄ groups |
| 327.5 | 30.5 | A | 16.4 | 0.0 | 26 73 0 | O 93%; bends CrO₄ groups |
| 328.0 | 30.5 | A | 21.1 | 0.0 | 36 56 8 | O 93%; bends CrO₄ groups |
| 336.0 | 29.8 | A | 41.6 | 0.1 | 39 58 3 | O 88%; bends CrO₄ groups |
| 341.9 | 29.3 | A | 71.4 | 0.2 | 29 63 9 | O 77%; bends CrO₄ groups |
| 347.7 | 28.8 | A | 379 | 0.8 | 70 1 29 | O 75%, Li 17%; bends CrO₄ groups |
| 348.7 | 28.7 | A | 24.8 | 0.1 | 7 32 61 | O 91%; bends CrO₄ groups |
| 349.7 | 28.6 | A | 79.2 | 0.2 | 4 17 79 | O 81%; bends CrO₄ groups |
| 353.2 | 28.3 | A | 73.6 | 0.2 | 87 12 1 | O 84%; bends CrO₄ groups |
| 356.2 | 28.1 | A | 80.0 | 0.2 | 56 44 0 | O 87%; bends CrO₄ groups |
| 359.7 | 27.8 | A | 69.5 | 0.1 | 11 30 59 | O 80%; bends CrO₄ groups |
| 361.5 | 27.7 | A | 60.0 | 0.1 | 1 94 5 | O 80%; bends CrO₄ groups |
| 369.3 | 27.1 | A | 197 | 0.4 | 1 49 50 | O 83%; bends CrO₄ groups |
| 370.3 | 27.0 | A | 15.1 | 0.0 | 16 39 44 | O 89%; bends CrO₄ groups |
| 379.0 | 26.4 | A | 118 | 0.3 | 78 0 21 | O 80%, Cr 18%; bends CrO₄ groups |
| 380.3 | 26.3 | A | 92.0 | 0.2 | 29 13 58 | O 89%; bends CrO₄ groups |
| 385.3 | 26.0 | A | 23.3 | 0.0 | 22 2 76 | O 84%; bends CrO₄ groups |
| 387.3 | 25.8 | A | 64.9 | 0.1 | 21 24 56 | O 84%; bends CrO₄ groups |
| 389.3 | 25.7 | A | 122 | 0.3 | 21 0 78 | O 84%; bends CrO₄ groups |
| 392.9 | 25.5 | A | 19.9 | 0.0 | 0 72 28 | O 73%; bends CrO₄ groups |
| 398.4 | 25.1 | A | 245 | 0.5 | 29 54 17 | O 84%; bends CrO₄ groups |
| 401.9 | 24.9 | A | 95.8 | 0.2 | 25 75 0 | O 82%; bends CrO₄ groups |
| 402.6 | 24.8 | A | 229 | 0.5 | 12 71 17 | O 84%; bends CrO₄ groups |
| 408.8 | 24.5 | A | 40.9 | 0.1 | 45 46 9 | O 82%; bends CrO₄ groups |
| 412.4 | 24.2 | A | 20.1 | 0.0 | 32 42 27 | O 82%; bends CrO₄ groups |
| 414.9 | 24.1 | A | 134 | 0.3 | 57 25 19 | O 85%; bends CrO₄ groups |
| 415.7 | 24.1 | A | 178 | 0.4 | 75 16 9 | O 84%; bends CrO₄ groups |
| 423.7 | 23.6 | A | 201 | 0.4 | 65 34 0 | O 82%; bends CrO₄ groups |
| 435.4 | 23.0 | A | 19.4 | 0.0 | 0 99 1 | O 88%; bends CrO₄ groups |
| 466.3 | 21.4 | A | 456 | 1.0 | 0 94 6 | O 80%, Cr 19%; bends CrO₄ groups |
| 723.0 | 13.8 | A | 1974 | 4.2 | 86 6 8 | O 63%, Cr 37%; stretches Cr–O out of phase |
| 730.9 | 13.7 | A | 2115 | 4.5 | 47 4 48 | O 61%, Cr 39%; stretches Cr–O out of phase |
| 752.0 | 13.3 | A | 510 | 1.1 | 0 34 66 | O 59%, Cr 41%; stretches Cr–O out of phase |
| 753.2 | 13.3 | A | 2950 | 6.3 | 47 13 40 | O 61%, Cr 38%; stretches Cr–O out of phase |
| 771.9 | 13.0 | A | 3529 | 7.6 | 12 4 84 | O 67%, Cr 33%; stretches Cr–O out of phase |
| 795.6 | 12.6 | A | 1833 | 3.9 | 4 95 1 | O 74%, Cr 26%; stretches Cr–O |
| 810.1 | 12.3 | A | 4307 | 9.2 | 47 53 1 | O 70%, Cr 30%; stretches Cr–O out of phase |
| 814.7 | 12.3 | A | 5457 | 11.7 | 6 91 3 | O 74%, Cr 25%; stretches Cr–O |
| 829.4 | 12.1 | A | 3606 | 7.7 | 97 0 3 | O 65%, Cr 35%; stretches Cr–O out of phase |
| 838.0 | 11.9 | A | 683 | 1.5 | 8 4 88 | O 74%, Cr 26%; stretches Cr–O |
| 854.3 | 11.7 | A | 2471 | 5.3 | 13 1 86 | O 78%, Cr 22%; stretches Cr–O |
| 883.9 | 11.3 | A | 1480 | 3.2 | 10 17 73 | O 80%, Cr 19%; stretches Cr–O |
| 889.0 | 11.2 | A | 562 | 1.2 | 41 43 16 | O 79%, Cr 21%; stretches Cr–O |
| 908.3 | 11.0 | A | 79.6 | 0.2 | 3 0 97 | O 84%, Cr 16%; stretches Cr–O |
| 918.3 | 10.9 | A | 43.5 | 0.1 | 15 7 78 | O 75%, Cr 25%; stretches Cr–O |
| 927.7 | 10.8 | A | 747 | 1.6 | 0 2 98 | O 88%; stretches Cr–O |
| 940.7 | 10.6 | A | 224 | 0.5 | 24 68 8 | O 80%, Cr 20%; stretches Cr–O |
| 954.8 | 10.5 | A | 394 | 0.8 | 92 4 4 | O 75%, Cr 25%; stretches Cr–O out of phase |
| 966.3 | 10.3 | A | 218 | 0.5 | 15 7 78 | O 80%, Cr 19%; stretches Cr–O |
| 978.5 | 10.2 | A | 330 | 0.7 | 28 60 12 | O 80%, Cr 20%; stretches Cr–O |
| 997.8 | 10.0 | A | 423 | 0.9 | 98 0 1 | O 75%, Cr 25%; stretches Cr–O out of phase |
| 1011.8 | 9.9 | A | 116 | 0.2 | 0 84 16 | O 77%, Cr 23%; stretches Cr–O out of phase |
| 1018.3 | 9.8 | A | 1430 | 3.1 | 2 10 89 | O 72%, Cr 28%; stretches Cr–O out of phase |
| 1039.3 | 9.6 | A | 320 | 0.7 | 6 93 1 | O 71%, Cr 29%; stretches Cr–O out of phase |

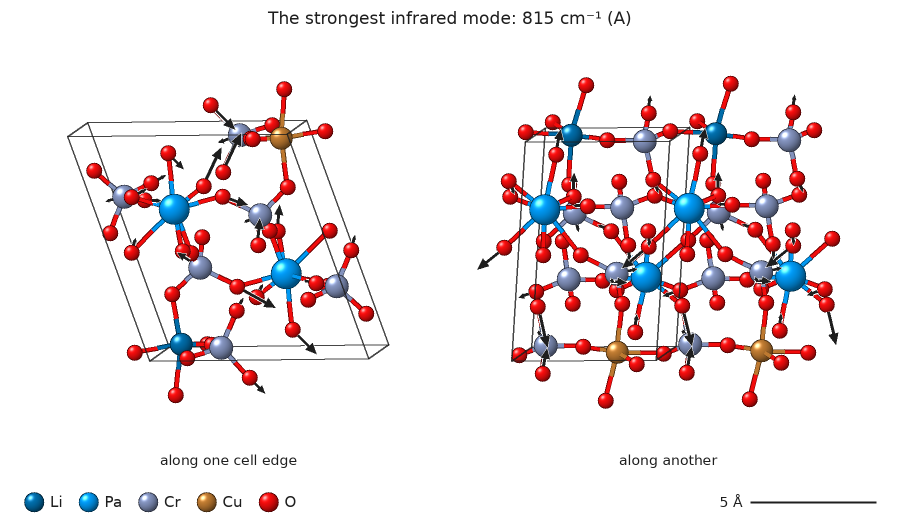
The strongest infrared mode of polymorph S134 of LiPa2Cr6CuO24, at 815 cm⁻¹ (A). Its kinetic energy and motion: O 74%, Cr 25%; stretches Cr–O. The arrows give the atoms' displacements, much enlarged and seen along two edges of the cell. Those under 15% of the largest are left out.

## The spectrum

A line's oscillator tensor is S(αβ) = 4π(e²/4πε₀) p(α) p(β)/V, with e²/4πε₀ = 14.400 eV Å and V = 448.55 Å³, times 521.47² to put it in cm⁻². With ε∞, from the permittivity's run, in the last row:

| cm⁻¹ | S xx | yy | zz | yz | xz | xy |
| --- | --- | --- | --- | --- | --- | --- |
| 50.2 | 2335 | 4 | 220 | 31 | -716 | -100 |
| 57.3 | 14 | 3 | 18 | 7 | -16 | -6 |
| 67.0 | 599 | 471 | 99 | 216 | 244 | 531 |
| 70.0 | 946 | 746 | 63 | 216 | 243 | 840 |
| 74.2 | 215 | 146 | 419 | 247 | 300 | 177 |
| 76.7 | 1047 | 22 | 2 | 6 | 43 | 150 |
| 90.6 | 5396 | 6 | 1452 | -94 | 2799 | -181 |
| 91.8 | 3 | 29 | 1129 | -182 | -60 | 10 |
| 97.2 | 223 | 16 | 324 | 71 | 269 | 59 |
| 103.5 | 15314 | 34 | 1565 | 229 | 4896 | 718 |
| 105.6 | 8481 | 3684 | 9313 | 5857 | 8887 | 5590 |
| 109.5 | 6300 | 9913 | 78734 | 27937 | 22271 | 7902 |
| 115.5 | 8836 | 804 | 81 | 255 | 846 | 2666 |
| 118.7 | 2652 | 2106 | 324 | -826 | -927 | 2363 |
| 124.1 | 4241 | 12201 | 6473 | 8887 | -5240 | -7194 |
| 125.3 | 853 | 39443 | 6877 | -16470 | 2422 | -5801 |
| 128.0 | 47654 | 1231 | 6044 | -2728 | 16971 | -7659 |
| 130.8 | 4944 | 433 | 299 | 360 | 1217 | 1462 |
| 143.2 | 12586 | 10479 | 51 | -728 | 798 | -11484 |
| 146.2 | 1687 | 1761 | 215 | -615 | -602 | 1724 |
| 149.0 | 3424 | 1528 | 5876 | -2996 | -4485 | 2287 |
| 156.8 | 16912 | 20596 | 6333 | -11421 | -10349 | 18664 |
| 162.7 | 951 | 6999 | 28610 | -14151 | 5216 | -2580 |
| 167.4 | 34255 | 130 | 259 | 184 | 2980 | 2112 |
| 172.1 | 1151 | 1127 | 45152 | 7133 | 7208 | 1139 |
| 177.8 | 7756 | 39 | 30829 | 1090 | -15463 | -547 |
| 182.5 | 10106 | 1766 | 2984 | 2295 | 5491 | 4224 |
| 185.8 | 1746 | 10306 | 9709 | 10003 | -4118 | -4242 |
| 192.6 | 1302 | 51 | 290 | -122 | 615 | -258 |
| 195.9 | 29 | 2316 | 728 | 1298 | 146 | 260 |
| 202.6 | 1368 | 7320 | 6601 | -6951 | 3005 | -3165 |
| 211.5 | 1447 | 3000 | 2 | 83 | -58 | -2084 |
| 212.7 | 4321 | 15914 | 8959 | 11941 | -6222 | -8292 |
| 215.7 | 950 | 7235 | 637 | -2146 | -778 | 2621 |
| 228.1 | 3300 | 19598 | 6614 | -11385 | -4672 | 8042 |
| 233.9 | 4284 | 4175 | 1793 | -2736 | -2772 | 4229 |
| 235.0 | 1446 | 980 | 3981 | -1975 | -2399 | 1191 |
| 242.8 | 4039 | 9338 | 8 | -274 | -180 | 6141 |
| 251.6 | 3402 | 18839 | 260 | -2212 | 940 | -8006 |
| 258.6 | 2455 | 1519 | 45 | 263 | -334 | -1931 |
| 263.6 | 24919 | 9589 | 2154 | -4545 | 7327 | -15458 |
| 277.3 | 892 | 15937 | 7440 | 10889 | 2576 | 3770 |
| 281.8 | 20422 | 17774 | 168 | 1728 | -1852 | -19052 |
| 314.1 | 4999 | 3347 | 13645 | 6758 | -8259 | -4091 |
| 315.4 | 52 | 283 | 10459 | -1720 | -740 | 122 |
| 322.1 | 829 | 310 | 9166 | -1684 | -2757 | 507 |
| 327.5 | 488 | 1349 | 8 | 106 | 64 | 812 |
| 328.0 | 851 | 1336 | 186 | -498 | -398 | 1066 |
| 336.0 | 1816 | 2731 | 129 | -595 | -485 | 2227 |
| 341.9 | 2292 | 5050 | 692 | 1869 | 1259 | 3402 |
| 347.7 | 29808 | 351 | 12436 | -2090 | 19253 | -3236 |
| 348.7 | 194 | 896 | 1700 | 1234 | 574 | 417 |
| 349.7 | 356 | 1484 | 7078 | -3241 | -1587 | 726 |
| 353.2 | 7230 | 979 | 75 | 271 | 737 | 2660 |
| 356.2 | 5044 | 3944 | 10 | -196 | 222 | -4460 |
| 359.7 | 864 | 2330 | 4622 | 3282 | 1999 | 1419 |
| 361.5 | 63 | 6367 | 322 | -1432 | 142 | -633 |
| 369.3 | 310 | 10840 | 10989 | -10914 | -1845 | 1832 |
| 370.3 | 280 | 665 | 752 | 707 | 459 | 432 |
| 379.0 | 10444 | 34 | 2853 | 311 | -5459 | -595 |
| 380.3 | 3000 | 1384 | 5965 | -2873 | -4230 | 2038 |
| 385.3 | 564 | 65 | 1992 | -359 | 1060 | -191 |
| 387.3 | 1500 | 1748 | 4057 | -2663 | 2467 | -1619 |
| 389.3 | 2943 | 10 | 10780 | 334 | 5633 | 175 |
| 392.9 | 5 | 1607 | 628 | 1004 | -56 | -90 |
| 398.4 | 7868 | 15003 | 4671 | 8371 | -6062 | -10865 |
| 401.9 | 2680 | 8049 | 50 | 636 | 367 | 4644 |
| 402.6 | 3179 | 18246 | 4347 | -8906 | 3717 | -7616 |
| 408.8 | 2047 | 2134 | 416 | -943 | 923 | -2090 |
| 412.4 | 716 | 944 | 606 | 757 | 659 | 822 |
| 414.9 | 8534 | 3719 | 2805 | 3230 | 4892 | 5634 |
| 415.7 | 15023 | 3147 | 1809 | -2386 | 5213 | -6876 |
| 423.7 | 14793 | 7798 | 16 | -358 | 493 | -10740 |
| 435.4 | 0 | 2168 | 19 | 202 | -3 | -31 |
| 466.3 | 121 | 48260 | 2929 | 11889 | 596 | 2419 |
| 723.0 | 190896 | 12643 | 18607 | 15338 | -59598 | -49127 |
| 730.9 | 112955 | 10617 | 114476 | -34862 | -113713 | 34630 |
| 752.0 | 82 | 19421 | 37851 | -27113 | -1761 | 1262 |
| 753.2 | 155489 | 42802 | 133669 | -75639 | 144167 | -81579 |
| 771.9 | 48233 | 16298 | 332631 | 73628 | -126664 | -28037 |
| 795.6 | 8067 | 196339 | 1857 | -19093 | -3870 | 39798 |
| 810.1 | 226341 | 255031 | 3239 | -28741 | -27076 | 240258 |
| 814.7 | 38349 | 559190 | 16540 | 96173 | -25185 | -146439 |
| 829.4 | 394948 | 122 | 10691 | -1144 | 64979 | -6951 |
| 838.0 | 6101 | 2811 | 67984 | -13825 | -20366 | 4142 |
| 854.3 | 36385 | 2219 | 239402 | -23047 | 93331 | -8985 |
| 883.9 | 16110 | 28138 | 122332 | -58670 | 44394 | -21291 |
| 889.0 | 25899 | 27429 | 9920 | 16495 | -16029 | -26653 |
| 908.3 | 232 | 6 | 8717 | 220 | 1423 | 36 |
| 918.3 | 720 | 332 | 3839 | 1129 | -1663 | -489 |
| 927.7 | 301 | 1338 | 82429 | 10503 | -4979 | -634 |
| 940.7 | 6001 | 17172 | 1997 | 5856 | -3462 | -10151 |
| 954.8 | 40853 | 1602 | 1883 | 1737 | 8771 | 8091 |
| 966.3 | 3610 | 1823 | 19079 | -5897 | -8299 | 2565 |
| 978.5 | 10548 | 22134 | 4474 | -9951 | -6870 | 15280 |
| 997.8 | 46825 | 165 | 647 | -327 | 5504 | -2779 |
| 1011.8 | 50 | 10954 | 2078 | -4771 | 321 | -738 |
| 1018.3 | 2634 | 15360 | 142916 | 46852 | 19404 | 6361 |
| 1039.3 | 2227 | 33527 | 212 | 2668 | 688 | 8641 |
| ε∞ | 5.666 | 5.836 | 7.005 | 0.069 | 0.028 | -0.075 |

Each line is a damped oscillator, which adds S/(ω₀² − ω² − iγω) to ε∞. A harmonic calculation gives no γ, so for drawing and tabulating the curves it is set to 3 cm⁻¹ plus 2% of ω₀, which is a setting and not a result. The peaks' heights rest on that, and their areas don't. With the complex index N = √ε, the reflectivity at normal incidence is |(N − 1)/(N + 1)|² and the absorption coefficient is 4πω Im N, with ω in cm⁻¹. Where a line is strong enough for its longitudinal frequency to lie well above it compared with the damping, the real part of the permittivity along its polarisation is negative over much of the range between the two, so light of that polarisation is strongly reflected there (a reststrahlen band), with a peak reflectivity that depends on the assumed damping. The permittivity has off-diagonal entries, which mix the polarisations, so these curves from its diagonal are approximate.

| cm⁻¹ | ε xx (real, imaginary) | ε yy (real, imaginary) | ε zz (real, imaginary) | Reflectivity along x, y, z (%) | Mean absorption (cm⁻¹) |
| --- | --- | --- | --- | --- | --- |
| 15 | 22.88, 0.10 | 18.39, 0.05 | 24.82, 0.08 | 42.8 38.7 44.3 | 1.54 |
| 30 | 23.95, 0.27 | 18.79, 0.10 | 25.58, 0.19 | 43.7 39.1 44.9 | 7.43 |
| 45 | 28.00, 1.83 | 19.57, 0.20 | 27.22, 0.48 | 46.6 39.9 46.0 | 45.4 |
| 60 | 24.71, 1.36 | 21.27, 0.54 | 29.19, 0.73 | 44.3 41.4 47.3 | 66.0 |
| 75 | 27.88, 4.32 | 20.72, 1.41 | 33.19, 2.42 | 46.8 41.0 49.7 | 243 |
| 90 | 36.07, 14.31 | 25.62, 1.26 | 45.44, 8.27 | 53.0 44.9 55.4 | 718 |
| 105 | 24.58, 41.88 | 37.11, 12.90 | 86.06, 55.00 | 60.8 53.0 68.3 | 3229 |
| 120 | 27.17, 19.39 | 43.73, 22.64 | -2.62, 15.55 | 51.5 57.3 53.2 | 3245 |
| 135 | -9.94, 15.23 | 0.16, 8.39 | 2.30, 5.52 | 65.1 38.9 26.3 | 4034 |
| 150 | 4.81, 12.48 | 8.89, 9.65 | 18.01, 11.12 | 40.9 36.1 42.9 | 3003 |
| 165 | 13.77, 25.23 | -1.87, 8.61 | 12.25, 28.97 | 52.7 44.9 55.3 | 5629 |
| 180 | -3.94, 13.48 | 10.52, 4.74 | -20.13, 29.02 | 54.0 30.7 73.6 | 6769 |
| 195 | -1.70, 2.97 | 9.96, 5.00 | -5.96, 5.14 | 40.9 30.3 63.9 | 4084 |
| 210 | 4.60, 4.01 | 14.87, 11.98 | 0.78, 6.09 | 21.1 41.8 31.5 | 3481 |
| 225 | 6.19, 2.77 | 10.47, 9.78 | 2.72, 4.00 | 20.9 37.0 20.1 | 2791 |
| 240 | 6.30, 3.61 | 6.78, 7.03 | 0.73, 2.12 | 22.7 30.4 14.1 | 2798 |
| 255 | 9.28, 4.67 | 1.87, 8.20 | 4.63, 0.99 | 29.0 35.0 14.0 | 2972 |
| 270 | 2.38, 4.99 | 5.76, 4.88 | 6.64, 1.58 | 24.3 24.7 20.2 | 2833 |
| 285 | 0.04, 6.33 | -2.20, 6.97 | 5.93, 1.35 | 34.5 44.4 18.2 | 5048 |
| 300 | 4.59, 1.15 | 3.32, 1.20 | 9.22, 1.31 | 14.1 10.1 25.8 | 1013 |
| 315 | 6.41, 2.52 | 5.51, 2.00 | 8.32, 9.40 | 20.9 18.0 35.4 | 3116 |
| 330 | 8.46, 2.00 | 6.92, 1.94 | 5.60, 2.31 | 24.7 21.3 18.8 | 1636 |
| 345 | 10.91, 8.70 | 7.32, 2.77 | 9.55, 5.22 | 35.9 23.2 30.0 | 3688 |
| 360 | 2.74, 3.76 | 7.61, 4.45 | 6.45, 3.62 | 19.0 26.3 22.9 | 3685 |
| 375 | 6.97, 3.26 | 5.97, 2.75 | 6.48, 3.83 | 23.2 20.4 23.4 | 2945 |
| 390 | 5.91, 3.17 | 9.44, 3.40 | 4.51, 5.14 | 21.1 27.7 24.4 | 3684 |
| 405 | 6.11, 4.03 | 3.20, 7.50 | 4.13, 2.35 | 23.2 31.5 15.4 | 4935 |
| 420 | 3.10, 5.77 | 4.07, 3.28 | 4.70, 1.13 | 26.4 18.2 14.4 | 4104 |
| 435 | 2.67, 1.30 | 5.05, 1.60 | 5.98, 0.38 | 8.3 16.1 17.6 | 1490 |
| 450 | 4.46, 0.48 | 7.40, 1.48 | 6.80, 0.29 | 12.9 22.0 19.9 | 830 |
| 465 | 5.40, 0.32 | 7.09, 8.32 | 7.27, 0.67 | 15.9 33.1 21.2 | 3074 |
| 480 | 6.04, 0.23 | 2.88, 1.60 | 7.41, 0.24 | 17.8 10.0 21.4 | 1100 |
| 495 | 6.56, 0.20 | 4.74, 0.54 | 7.87, 0.17 | 19.2 13.9 22.5 | 397 |
| 510 | 7.00, 0.18 | 5.68, 0.32 | 8.25, 0.15 | 20.4 16.8 23.4 | 273 |
| 525 | 7.41, 0.18 | 6.31, 0.24 | 8.59, 0.15 | 21.4 18.5 24.1 | 234 |
| 540 | 7.80, 0.19 | 6.80, 0.21 | 8.92, 0.16 | 22.4 19.9 24.8 | 223 |
| 555 | 8.19, 0.20 | 7.23, 0.19 | 9.26, 0.17 | 23.3 21.0 25.5 | 227 |
| 570 | 8.60, 0.22 | 7.62, 0.19 | 9.60, 0.18 | 24.2 21.9 26.2 | 241 |
| 585 | 9.03, 0.24 | 8.01, 0.20 | 9.96, 0.20 | 25.1 22.8 26.9 | 264 |
| 600 | 9.51, 0.28 | 8.40, 0.21 | 10.36, 0.23 | 26.1 23.7 27.7 | 298 |
| 615 | 10.06, 0.34 | 8.81, 0.24 | 10.81, 0.27 | 27.1 24.6 28.5 | 346 |
| 630 | 10.71, 0.42 | 9.26, 0.27 | 11.33, 0.33 | 28.3 25.5 29.4 | 414 |
| 645 | 11.52, 0.54 | 9.76, 0.32 | 11.96, 0.41 | 29.7 26.5 30.4 | 511 |
| 660 | 12.57, 0.73 | 10.35, 0.38 | 12.75, 0.54 | 31.4 27.7 31.7 | 660 |
| 675 | 14.04, 1.10 | 11.06, 0.49 | 13.80, 0.75 | 33.6 28.9 33.2 | 909 |
| 690 | 16.33, 1.92 | 11.98, 0.66 | 15.31, 1.17 | 36.6 30.5 35.2 | 1394 |
| 705 | 20.44, 4.59 | 13.24, 1.04 | 17.73, 2.23 | 41.4 32.5 38.2 | 2693 |
| 720 | 22.24, 18.38 | 14.75, 2.37 | 21.30, 6.64 | 49.4 34.8 42.8 | 8556 |
| 735 | 5.48, 15.47 | 15.45, 3.16 | 16.06, 11.99 | 44.9 35.9 42.5 | 12770 |
| 750 | 8.74, 14.56 | 17.32, 6.36 | 18.16, 16.99 | 43.0 39.4 47.2 | 14493 |
| 765 | 4.35, 8.94 | 17.65, 5.64 | 13.22, 20.65 | 34.4 39.3 49.2 | 15101 |
| 780 | 7.13, 6.36 | 23.61, 8.81 | -5.87, 15.28 | 29.3 45.2 58.3 | 17404 |
| 795 | 14.00, 8.54 | 26.90, 25.13 | 0.34, 5.12 | 38.1 54.0 29.9 | 16214 |
| 810 | 12.29, 22.61 | 13.18, 49.47 | 5.23, 4.30 | 50.8 64.3 22.7 | 26568 |
| 825 | 4.00, 26.73 | -23.38, 22.86 | 8.48, 5.36 | 56.1 77.3 28.9 | 33067 |
| 840 | -13.31, 14.29 | -13.37, 7.06 | 9.37, 10.12 | 70.7 79.2 37.0 | 32771 |
| 855 | -8.26, 6.58 | -7.21, 3.54 | 2.78, 16.47 | 68.7 75.2 47.9 | 30320 |
| 870 | -4.81, 3.32 | -3.41, 2.71 | 0.24, 7.55 | 65.3 59.1 36.9 | 22563 |
| 885 | -2.78, 3.58 | -2.26, 4.02 | -0.27, 9.31 | 49.4 44.3 41.6 | 22073 |
| 900 | -2.46, 1.96 | -2.48, 2.04 | -0.62, 4.14 | 55.9 55.3 32.0 | 18509 |
| 915 | -0.76, 1.20 | -0.80, 1.17 | 1.97, 3.74 | 35.5 37.0 19.5 | 12102 |
| 930 | 0.63, 1.20 | 0.44, 1.22 | 0.59, 5.16 | 8.4 10.4 29.1 | 10805 |
| 945 | 1.55, 1.97 | 0.65, 1.40 | 0.84, 2.24 | 10.4 9.6 14.3 | 8864 |
| 960 | 0.64, 2.43 | 1.35, 1.03 | 2.37, 1.90 | 16.6 4.4 10.2 | 7888 |
| 975 | 1.13, 1.71 | 1.83, 1.48 | 2.81, 1.70 | 9.5 7.4 10.2 | 6853 |
| 990 | 1.59, 2.11 | 1.73, 1.06 | 4.01, 1.56 | 11.2 5.0 13.1 | 6196 |
| 1005 | 0.32, 1.89 | 2.46, 1.16 | 5.48, 3.11 | 15.9 7.2 20.1 | 7976 |
| 1020 | 0.80, 0.83 | 2.24, 1.57 | 2.01, 6.22 | 4.3 8.4 29.2 | 10350 |
| 1035 | 1.35, 0.50 | 2.22, 1.70 | 0.45, 2.21 | 1.6 9.0 16.7 | 7370 |
| 1050 | 1.72, 0.32 | 1.53, 1.02 | 1.63, 0.91 | 2.2 4.5 4.0 | 3790 |
| 1065 | 2.07, 0.22 | 2.01, 0.43 | 2.42, 0.51 | 3.4 3.5 5.2 | 1750 |
| 1080 | 2.35, 0.17 | 2.41, 0.26 | 2.96, 0.34 | 4.5 4.8 7.2 | 1079 |
| 1095 | 2.58, 0.14 | 2.71, 0.19 | 3.35, 0.25 | 5.5 6.0 8.7 | 775 |
| 1110 | 2.78, 0.12 | 2.94, 0.15 | 3.66, 0.20 | 6.3 7.0 9.9 | 603 |
| 1125 | 2.95, 0.10 | 3.14, 0.12 | 3.92, 0.16 | 7.0 7.8 10.8 | 493 |
| 1140 | 3.10, 0.09 | 3.30, 0.10 | 4.13, 0.13 | 7.6 8.4 11.6 | 416 |
| 1155 | 3.24, 0.08 | 3.44, 0.09 | 4.31, 0.12 | 8.2 9.0 12.2 | 359 |
| 1170 | 3.36, 0.07 | 3.57, 0.08 | 4.47, 0.10 | 8.7 9.5 12.8 | 315 |
| 1185 | 3.47, 0.07 | 3.68, 0.07 | 4.61, 0.09 | 9.1 9.9 13.3 | 281 |
| 1200 | 3.57, 0.06 | 3.79, 0.06 | 4.73, 0.08 | 9.5 10.3 13.7 | 252 |
| 1215 | 3.66, 0.06 | 3.88, 0.06 | 4.84, 0.07 | 9.8 10.7 14.1 | 229 |

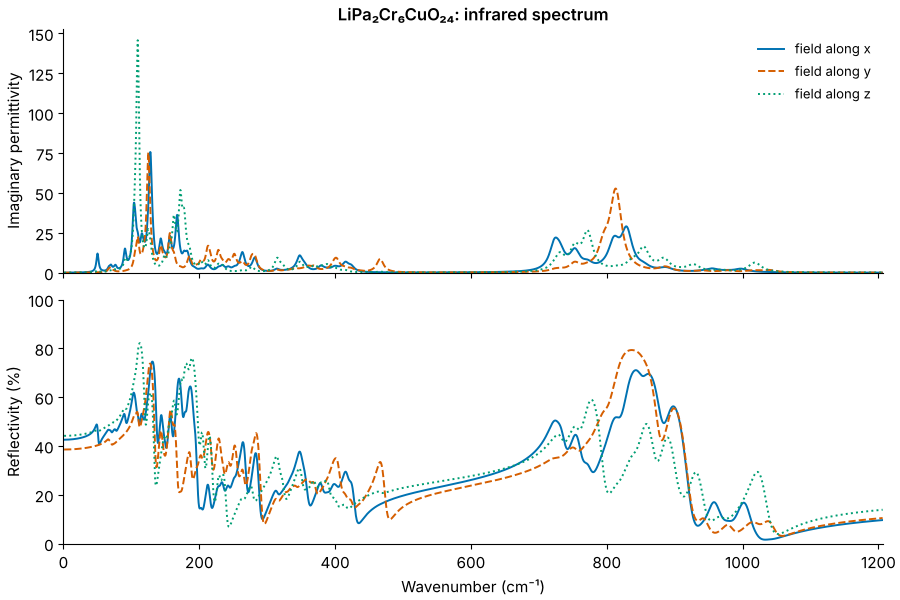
The imaginary permittivity (top) and the reflectivity at normal incidence (bottom) of polymorph S134 of LiPa2Cr6CuO24, for light polarised along each Cartesian axis. Each line has an assumed width of 3 cm⁻¹ plus 2% of its frequency.

Without damping, the widest bands of negative permittivity are 855–880 cm⁻¹ along x; 815–854 cm⁻¹ along y; 772–794 cm⁻¹ along z. The widest bands were found on a grid that stops at some weak modes' narrow breaks and steps over others; with no break under 0.5 cm⁻¹ ending one, the widest is 889–918 cm⁻¹ along x; only bands with an end that moves by over 3% are named, and only for this ordering. The band along y also runs on past such a break at 854 cm⁻¹, though its end moves by a little less than that.

## Error bars

The whole strength is 46642 ± 1095 km/mol per formula unit. Worked out again, it changes by 1094.7 with the Born charges raised by the program's estimate of their error. With the field's response in HSE06 instead it is 47941 km/mol per formula unit, which the error bar leaves out.

The error bars are numerical, and rounded up. They leave out the functional's own error, which is usually the larger, and all effects of temperature.

## Limits

Widths are assumed. Overtones, combinations, free carriers and the shifts that a powder's grains cause are left out.
